# The melt: density, structure, diffusion, conductivity and viscosity: Mg5Zn4O2F14, polymorph F1

The nominal charges in Mg5Zn4O2F14 are Mg +2, Zn +2, O -2 and F -1.

Classical molecular dynamics of the melt in a learned interatomic potential, with diffusion from mean squared displacements and viscosity from the Green–Kubo relation. A melt has no memory of a polymorph, so this holds for the composition. The box holds 300 atoms for 82 ps, so the melt cannot part into two liquids or lose a gas as a real one might, and diffusion in so small a box is somewhat too slow. The nuclei are classical, and the potential has no explicit electrons.

A box of 300 atoms was melted at 2120 K and drawn out into a cube. Copies were run at 1.05, 1.2 and 1.35 times 1400 K, from which a slab of polymorph F1 showed signs of melting beside its melt in the runs on the crystal. The melting point may lie well below that. Each settled for 12 ps and was measured for 20 ps at zero pressure, and then ran for 50 ps at its mean volume with a weak thermostat. The time step was 2 fs.

A run is left out if it swelled to over 2.5 times the volume of the crystal at rest, as when something boils off, or if its volume drifted steadily by over 6% from the first three tenths of the measured stretch to the last three. So is any run hotter than one that swelled.

| T (K) | Volume over the crystal's | Drift (%) | Kept |
| --- | --- | --- | --- |
| 1470 | 1.27 ± 0.03 | 1.3 | yes |
| 1680 | 1.28 ± 0.02 | -1.2 | yes |
| 1890 | 1.36 ± 0.02 | -1.7 | yes |

## Density and heat capacity

The enthalpy is measured from the crystal at rest, whose volume is 11.19 Å³ per atom. Errors are from five blocks, and are doubled, since a melt's blocks are correlated. The density is 1.66054 × 27.241/V, where 27.241 is the mean atomic mass.

| T set (K) | T found (K) | Enthalpy (meV/atom) | V (Å³/atom) | Density (g/cm³) |
| --- | --- | --- | --- | --- |
| 1470 | 1457 | 580.5 ± 17.7 | 14.23 ± 0.28 | 3.179 ± 0.063 |
| 1680 | 1689 | 656.5 ± 8.4 | 14.31 ± 0.19 | 3.161 ± 0.042 |
| 1890 | 1893 | 737.2 ± 1.5 | 15.20 ± 0.24 | 2.975 ± 0.046 |

A melt that is still settling, or boiling, shows a drift. These are successive tenths of each measured stretch, as the enthalpy and V.

| Tenth | 1470 K | 1680 K | 1890 K |
| --- | --- | --- | --- |
| 1 | 567.6, 13.78 | 661.0, 14.49 | 727.0, 15.55 |
| 2 | 556.8, 13.90 | 673.4, 14.58 | 744.3, 15.37 |
| 3 | 550.0, 14.17 | 664.4, 14.50 | 737.0, 14.74 |
| 4 | 567.1, 14.42 | 651.6, 14.17 | 736.1, 15.50 |
| 5 | 590.2, 14.75 | 645.1, 14.08 | 726.3, 15.48 |
| 6 | 595.0, 14.65 | 653.7, 13.96 | 745.1, 15.53 |
| 7 | 606.4, 14.23 | 660.4, 14.29 | 735.9, 14.98 |
| 8 | 603.0, 14.16 | 666.4, 14.68 | 742.6, 14.85 |
| 9 | 593.7, 14.16 | 643.4, 14.23 | 760.3, 15.21 |
| 10 | 575.6, 14.07 | 646.0, 14.13 | 717.1, 14.82 |

A straight line's slope is Σ (T − T̄) y / Σ (T − T̄)², with the temperatures found, and its error is from the points' errors or their scatter, whichever is larger. With y = ln V the expansion is 14.18/95179 = 149 ± 78 × 10⁻⁶/K, and with y the enthalpy the heat capacity is 34126/95179 = 0.3585 meV/K per atom, or 4.16 ± 0.48 k.

## Structure

g(r) is the density of one element's atoms at a distance r from another's, over their mean density. It was gathered in steps of 0.05 Å, and is printed in steps of 0.1 Å from the first that isn't empty.

At 1470 K:

| r (Å) | O–O | O–F | O–Mg | O–Zn | F–F | F–Mg | F–Zn | Mg–Mg | Mg–Zn | Zn–Zn |
| --- | --- | --- | --- | --- | --- | --- | --- | --- | --- | --- |
| 1.55 | 0 | 0 | 0 | 0 | 0 | 0.01 | 0 | 0 | 0 | 0 |
| 1.65 | 0 | 0 | 0.01 | 0.53 | 0 | 0.29 | 0.07 | 0 | 0 | 0 |
| 1.75 | 0 | 0 | 0.26 | 6.43 | 0 | 2.52 | 0.90 | 0 | 0 | 0 |
| 1.85 | 0 | 0 | 1.10 | 15.98 | 0 | 5.46 | 2.53 | 0 | 0 | 0 |
| 1.95 | 0 | 0 | 1.78 | 15.77 | 0 | 5.92 | 3.12 | 0 | 0 | 0 |
| 2.05 | 0 | 0 | 1.73 | 9.66 | 0.01 | 4.14 | 2.48 | 0 | 0 | 0 |
| 2.15 | 0 | 0 | 1.03 | 4.47 | 0.07 | 2.50 | 1.60 | 0 | 0 | 0 |
| 2.25 | 0 | 0.03 | 0.66 | 1.86 | 0.27 | 1.48 | 1.09 | 0 | 0 | 0.01 |
| 2.35 | 0.07 | 0.15 | 0.39 | 1.04 | 0.67 | 0.89 | 0.77 | 0 | 0 | 0.03 |
| 2.45 | 0.17 | 0.31 | 0.23 | 0.71 | 1.19 | 0.65 | 0.59 | 0.01 | 0.01 | 0.09 |
| 2.55 | 0.45 | 0.68 | 0.11 | 0.40 | 1.58 | 0.45 | 0.49 | 0.04 | 0.03 | 0.34 |
| 2.65 | 1.19 | 1.09 | 0.09 | 0.34 | 1.94 | 0.40 | 0.47 | 0.09 | 0.11 | 0.75 |
| 2.75 | 1.78 | 1.45 | 0.05 | 0.28 | 2.04 | 0.37 | 0.46 | 0.30 | 0.25 | 1.28 |
| 2.85 | 2.65 | 1.61 | 0.06 | 0.25 | 2.01 | 0.37 | 0.44 | 0.56 | 0.44 | 2.07 |
| 2.95 | 2.95 | 1.63 | 0.07 | 0.22 | 1.87 | 0.37 | 0.46 | 1.01 | 0.73 | 2.62 |
| 3.05 | 3.36 | 1.66 | 0.07 | 0.30 | 1.69 | 0.39 | 0.48 | 1.40 | 0.94 | 3.13 |
| 3.15 | 3.57 | 1.63 | 0.09 | 0.31 | 1.50 | 0.46 | 0.51 | 1.72 | 1.12 | 3.48 |
| 3.25 | 3.78 | 1.52 | 0.11 | 0.51 | 1.36 | 0.51 | 0.55 | 1.94 | 1.23 | 3.38 |
| 3.35 | 4.04 | 1.36 | 0.16 | 0.56 | 1.18 | 0.59 | 0.61 | 2.19 | 1.31 | 3.24 |
| 3.45 | 4.07 | 1.19 | 0.19 | 0.73 | 1.05 | 0.66 | 0.66 | 2.44 | 1.35 | 2.67 |
| 3.55 | 3.81 | 1.04 | 0.28 | 0.86 | 0.96 | 0.76 | 0.71 | 2.46 | 1.45 | 2.30 |
| 3.65 | 3.18 | 0.99 | 0.34 | 0.96 | 0.89 | 0.87 | 0.78 | 2.36 | 1.28 | 2.00 |
| 3.75 | 2.39 | 0.79 | 0.46 | 1.19 | 0.85 | 0.97 | 0.85 | 2.09 | 1.19 | 1.61 |
| 3.85 | 1.61 | 0.71 | 0.56 | 1.37 | 0.82 | 1.09 | 0.91 | 1.75 | 0.98 | 1.40 |
| 3.95 | 1.07 | 0.60 | 0.68 | 1.51 | 0.79 | 1.15 | 0.97 | 1.32 | 0.84 | 1.20 |
| 4.05 | 0.85 | 0.58 | 0.75 | 1.77 | 0.74 | 1.24 | 1.00 | 1.08 | 0.74 | 1.03 |
| 4.15 | 0.57 | 0.53 | 0.90 | 1.87 | 0.75 | 1.34 | 1.10 | 0.87 | 0.66 | 0.93 |
| 4.25 | 0.67 | 0.55 | 0.97 | 2.06 | 0.73 | 1.38 | 1.15 | 0.78 | 0.60 | 0.81 |
| 4.35 | 0.61 | 0.53 | 1.14 | 2.08 | 0.74 | 1.40 | 1.18 | 0.75 | 0.60 | 0.83 |
| 4.45 | 0.60 | 0.54 | 1.19 | 2.20 | 0.77 | 1.46 | 1.22 | 0.68 | 0.55 | 0.84 |
| 4.55 | 0.69 | 0.60 | 1.13 | 2.13 | 0.80 | 1.39 | 1.22 | 0.71 | 0.56 | 0.85 |
| 4.65 | 0.76 | 0.63 | 1.18 | 2.19 | 0.85 | 1.37 | 1.20 | 0.73 | 0.58 | 0.81 |
| 4.75 | 0.95 | 0.67 | 1.17 | 2.08 | 0.90 | 1.28 | 1.16 | 0.80 | 0.62 | 0.87 |
| 4.85 | 0.96 | 0.76 | 1.10 | 2.04 | 0.99 | 1.22 | 1.10 | 0.79 | 0.60 | 0.90 |
| 4.95 | 1.15 | 0.81 | 1.05 | 1.88 | 1.04 | 1.12 | 1.03 | 0.82 | 0.67 | 0.97 |
| 5.05 | 1.23 | 0.91 | 0.97 | 1.66 | 1.10 | 1.04 | 0.97 | 0.89 | 0.72 | 1.04 |
| 5.15 | 1.56 | 1.02 | 0.91 | 1.44 | 1.15 | 1.01 | 0.91 | 0.90 | 0.79 | 1.03 |
| 5.25 | 1.56 | 1.04 | 0.86 | 1.25 | 1.19 | 0.94 | 0.87 | 0.97 | 0.84 | 1.16 |
| 5.35 | 1.73 | 1.08 | 0.77 | 1.12 | 1.20 | 0.91 | 0.83 | 1.01 | 0.84 | 1.21 |
| 5.45 | 1.79 | 1.13 | 0.70 | 0.97 | 1.20 | 0.88 | 0.79 | 1.09 | 0.93 | 1.25 |
| 5.55 | 1.78 | 1.16 | 0.68 | 0.93 | 1.19 | 0.87 | 0.79 | 1.10 | 0.93 | 1.27 |
| 5.65 | 1.87 | 1.23 | 0.64 | 0.80 | 1.16 | 0.85 | 0.78 | 1.14 | 1.04 | 1.38 |
| 5.75 | 1.73 | 1.18 | 0.60 | 0.79 | 1.14 | 0.86 | 0.79 | 1.19 | 1.05 | 1.47 |
| 5.85 | 1.88 | 1.16 | 0.66 | 0.84 | 1.10 | 0.86 | 0.81 | 1.16 | 1.05 | 1.40 |
| 5.95 | 1.65 | 1.15 | 0.63 | 0.84 | 1.07 | 0.87 | 0.82 | 1.23 | 1.09 | 1.42 |

At 1680 K:

| r (Å) | O–O | O–F | O–Mg | O–Zn | F–F | F–Mg | F–Zn | Mg–Mg | Mg–Zn | Zn–Zn |
| --- | --- | --- | --- | --- | --- | --- | --- | --- | --- | --- |
| 1.55 | 0 | 0 | 0 | 0.03 | 0 | 0.01 | 0 | 0 | 0 | 0 |
| 1.65 | 0 | 0 | 0.09 | 1.03 | 0 | 0.43 | 0.12 | 0 | 0 | 0 |
| 1.75 | 0 | 0 | 0.47 | 6.73 | 0 | 2.64 | 1.06 | 0 | 0 | 0 |
| 1.85 | 0 | 0 | 1.70 | 14.75 | 0 | 5.14 | 2.59 | 0 | 0 | 0 |
| 1.95 | 0 | 0 | 2.56 | 13.44 | 0 | 5.34 | 3.14 | 0 | 0 | 0 |
| 2.05 | 0 | 0 | 2.39 | 8.23 | 0.03 | 3.80 | 2.51 | 0 | 0 | 0 |
| 2.15 | 0 | 0.01 | 1.53 | 3.83 | 0.11 | 2.44 | 1.74 | 0 | 0 | 0 |
| 2.25 | 0.02 | 0.05 | 0.89 | 2.07 | 0.33 | 1.48 | 1.17 | 0 | 0 | 0.01 |
| 2.35 | 0.08 | 0.18 | 0.52 | 1.02 | 0.71 | 0.97 | 0.82 | 0 | 0.01 | 0.05 |
| 2.45 | 0.11 | 0.47 | 0.31 | 0.60 | 1.15 | 0.67 | 0.65 | 0 | 0.02 | 0.15 |
| 2.55 | 0.39 | 0.86 | 0.21 | 0.36 | 1.59 | 0.52 | 0.58 | 0.05 | 0.07 | 0.34 |
| 2.65 | 1.00 | 1.23 | 0.17 | 0.29 | 1.87 | 0.45 | 0.53 | 0.10 | 0.17 | 0.69 |
| 2.75 | 1.34 | 1.59 | 0.16 | 0.24 | 1.95 | 0.40 | 0.49 | 0.34 | 0.35 | 1.38 |
| 2.85 | 1.85 | 1.72 | 0.12 | 0.21 | 1.84 | 0.39 | 0.48 | 0.61 | 0.60 | 1.64 |
| 2.95 | 2.25 | 1.73 | 0.14 | 0.23 | 1.75 | 0.41 | 0.50 | 0.89 | 0.83 | 2.23 |
| 3.05 | 2.29 | 1.77 | 0.11 | 0.31 | 1.64 | 0.43 | 0.53 | 1.35 | 1.14 | 2.64 |
| 3.15 | 2.53 | 1.67 | 0.16 | 0.32 | 1.46 | 0.46 | 0.58 | 1.60 | 1.43 | 2.87 |
| 3.25 | 2.73 | 1.60 | 0.19 | 0.35 | 1.31 | 0.53 | 0.59 | 1.78 | 1.49 | 2.79 |
| 3.35 | 2.70 | 1.45 | 0.25 | 0.40 | 1.17 | 0.61 | 0.65 | 1.90 | 1.58 | 2.59 |
| 3.45 | 2.86 | 1.31 | 0.27 | 0.51 | 1.06 | 0.66 | 0.70 | 2.22 | 1.61 | 2.30 |
| 3.55 | 2.87 | 1.16 | 0.40 | 0.61 | 0.98 | 0.75 | 0.76 | 2.18 | 1.59 | 1.98 |
| 3.65 | 2.32 | 1.09 | 0.49 | 0.78 | 0.91 | 0.82 | 0.82 | 2.06 | 1.51 | 1.61 |
| 3.75 | 1.90 | 0.93 | 0.54 | 0.84 | 0.88 | 0.92 | 0.91 | 1.91 | 1.34 | 1.43 |
| 3.85 | 1.33 | 0.80 | 0.72 | 0.99 | 0.83 | 1.00 | 0.97 | 1.45 | 1.21 | 1.10 |
| 3.95 | 0.87 | 0.74 | 0.96 | 1.08 | 0.82 | 1.08 | 1.04 | 1.27 | 1.04 | 1.01 |
| 4.05 | 0.59 | 0.66 | 0.93 | 1.30 | 0.76 | 1.18 | 1.11 | 1.02 | 0.89 | 0.84 |
| 4.15 | 0.55 | 0.62 | 1.18 | 1.30 | 0.75 | 1.25 | 1.17 | 0.83 | 0.82 | 0.72 |
| 4.25 | 0.41 | 0.61 | 1.24 | 1.51 | 0.73 | 1.29 | 1.24 | 0.81 | 0.72 | 0.76 |
| 4.35 | 0.52 | 0.61 | 1.33 | 1.46 | 0.74 | 1.36 | 1.25 | 0.73 | 0.72 | 0.76 |
| 4.45 | 0.38 | 0.64 | 1.48 | 1.61 | 0.77 | 1.35 | 1.30 | 0.75 | 0.66 | 0.62 |
| 4.55 | 0.46 | 0.67 | 1.49 | 1.66 | 0.80 | 1.31 | 1.31 | 0.72 | 0.72 | 0.65 |
| 4.65 | 0.44 | 0.72 | 1.46 | 1.59 | 0.84 | 1.28 | 1.27 | 0.70 | 0.71 | 0.69 |
| 4.75 | 0.53 | 0.82 | 1.42 | 1.55 | 0.89 | 1.23 | 1.21 | 0.70 | 0.72 | 0.74 |
| 4.85 | 0.61 | 0.84 | 1.37 | 1.50 | 0.94 | 1.18 | 1.15 | 0.75 | 0.75 | 0.75 |
| 4.95 | 0.65 | 0.93 | 1.28 | 1.35 | 1.01 | 1.11 | 1.09 | 0.80 | 0.79 | 0.81 |
| 5.05 | 0.88 | 1.02 | 1.22 | 1.28 | 1.05 | 1.02 | 1.04 | 0.82 | 0.81 | 0.87 |
| 5.15 | 0.97 | 1.07 | 1.12 | 1.15 | 1.10 | 0.98 | 0.98 | 0.82 | 0.87 | 0.90 |
| 5.25 | 0.94 | 1.16 | 1.05 | 1.03 | 1.15 | 0.92 | 0.95 | 0.91 | 0.90 | 0.89 |
| 5.35 | 1.16 | 1.15 | 0.96 | 0.89 | 1.16 | 0.90 | 0.90 | 0.97 | 0.94 | 0.94 |
| 5.45 | 1.19 | 1.21 | 0.93 | 0.82 | 1.16 | 0.88 | 0.88 | 1.00 | 0.97 | 1.08 |
| 5.55 | 1.18 | 1.24 | 0.85 | 0.75 | 1.15 | 0.87 | 0.85 | 1.01 | 1.06 | 1.11 |
| 5.65 | 1.26 | 1.23 | 0.78 | 0.73 | 1.14 | 0.83 | 0.84 | 1.03 | 1.09 | 1.09 |
| 5.75 | 1.32 | 1.22 | 0.78 | 0.74 | 1.13 | 0.84 | 0.83 | 1.07 | 1.11 | 1.15 |
| 5.85 | 1.31 | 1.22 | 0.76 | 0.71 | 1.09 | 0.84 | 0.85 | 1.13 | 1.18 | 1.20 |
| 5.95 | 1.30 | 1.19 | 0.75 | 0.73 | 1.07 | 0.86 | 0.86 | 1.12 | 1.20 | 1.17 |

At 1890 K:

| r (Å) | O–O | O–F | O–Mg | O–Zn | F–F | F–Mg | F–Zn | Mg–Mg | Mg–Zn | Zn–Zn |
| --- | --- | --- | --- | --- | --- | --- | --- | --- | --- | --- |
| 1.55 | 0 | 0 | 0 | 0.03 | 0 | 0.02 | 0 | 0 | 0 | 0 |
| 1.65 | 0 | 0 | 0.07 | 1.19 | 0 | 0.58 | 0.19 | 0 | 0 | 0 |
| 1.75 | 0 | 0 | 0.67 | 7.83 | 0 | 2.83 | 1.33 | 0 | 0 | 0 |
| 1.85 | 0 | 0 | 1.99 | 14.53 | 0 | 5.33 | 2.83 | 0 | 0 | 0 |
| 1.95 | 0 | 0 | 2.91 | 13.24 | 0 | 5.35 | 3.13 | 0 | 0 | 0 |
| 2.05 | 0 | 0 | 2.40 | 8.02 | 0.03 | 3.75 | 2.46 | 0 | 0 | 0 |
| 2.15 | 0 | 0.01 | 1.47 | 4.24 | 0.13 | 2.43 | 1.73 | 0 | 0 | 0 |
| 2.25 | 0.06 | 0.08 | 0.96 | 2.13 | 0.37 | 1.51 | 1.21 | 0 | 0 | 0.02 |
| 2.35 | 0.09 | 0.21 | 0.56 | 1.11 | 0.71 | 1.01 | 0.83 | 0 | 0.01 | 0.09 |
| 2.45 | 0.18 | 0.48 | 0.37 | 0.69 | 1.14 | 0.69 | 0.67 | 0.01 | 0.03 | 0.21 |
| 2.55 | 0.57 | 0.82 | 0.29 | 0.38 | 1.51 | 0.54 | 0.59 | 0.04 | 0.11 | 0.42 |
| 2.65 | 1.15 | 1.13 | 0.21 | 0.39 | 1.71 | 0.46 | 0.49 | 0.12 | 0.20 | 0.77 |
| 2.75 | 1.66 | 1.45 | 0.13 | 0.34 | 1.87 | 0.41 | 0.49 | 0.32 | 0.40 | 1.26 |
| 2.85 | 2.24 | 1.63 | 0.13 | 0.22 | 1.80 | 0.39 | 0.48 | 0.65 | 0.62 | 1.87 |
| 2.95 | 2.35 | 1.73 | 0.14 | 0.29 | 1.77 | 0.42 | 0.49 | 0.90 | 0.86 | 2.16 |
| 3.05 | 2.80 | 1.70 | 0.13 | 0.30 | 1.60 | 0.43 | 0.49 | 1.22 | 1.19 | 2.57 |
| 3.15 | 2.74 | 1.63 | 0.18 | 0.35 | 1.49 | 0.48 | 0.54 | 1.46 | 1.33 | 2.76 |
| 3.25 | 2.82 | 1.56 | 0.19 | 0.41 | 1.37 | 0.51 | 0.60 | 1.74 | 1.50 | 2.76 |
| 3.35 | 2.93 | 1.46 | 0.28 | 0.47 | 1.23 | 0.58 | 0.65 | 2.01 | 1.58 | 2.32 |
| 3.45 | 3.37 | 1.31 | 0.32 | 0.58 | 1.13 | 0.65 | 0.71 | 2.14 | 1.61 | 2.18 |
| 3.55 | 3.15 | 1.21 | 0.41 | 0.66 | 1.03 | 0.69 | 0.74 | 2.05 | 1.57 | 1.82 |
| 3.65 | 2.70 | 1.06 | 0.45 | 0.76 | 0.94 | 0.82 | 0.81 | 2.08 | 1.50 | 1.69 |
| 3.75 | 1.90 | 0.96 | 0.63 | 0.86 | 0.91 | 0.90 | 0.87 | 1.77 | 1.33 | 1.39 |
| 3.85 | 1.37 | 0.84 | 0.70 | 1.08 | 0.84 | 1.00 | 0.92 | 1.48 | 1.16 | 1.21 |
| 3.95 | 1.06 | 0.73 | 0.80 | 1.08 | 0.79 | 1.07 | 1.02 | 1.21 | 1.04 | 0.95 |
| 4.05 | 0.76 | 0.68 | 0.99 | 1.24 | 0.78 | 1.16 | 1.10 | 1.07 | 0.94 | 0.91 |
| 4.15 | 0.55 | 0.63 | 1.11 | 1.36 | 0.75 | 1.22 | 1.12 | 0.91 | 0.79 | 0.82 |
| 4.25 | 0.61 | 0.61 | 1.14 | 1.57 | 0.74 | 1.27 | 1.20 | 0.83 | 0.77 | 0.79 |
| 4.35 | 0.54 | 0.60 | 1.30 | 1.65 | 0.75 | 1.32 | 1.23 | 0.79 | 0.69 | 0.76 |
| 4.45 | 0.57 | 0.65 | 1.37 | 1.69 | 0.77 | 1.32 | 1.30 | 0.70 | 0.72 | 0.69 |
| 4.55 | 0.48 | 0.67 | 1.45 | 1.75 | 0.80 | 1.31 | 1.27 | 0.71 | 0.70 | 0.78 |
| 4.65 | 0.60 | 0.68 | 1.50 | 1.69 | 0.83 | 1.29 | 1.23 | 0.71 | 0.71 | 0.75 |
| 4.75 | 0.74 | 0.75 | 1.35 | 1.66 | 0.88 | 1.25 | 1.21 | 0.74 | 0.70 | 0.80 |
| 4.85 | 0.69 | 0.82 | 1.35 | 1.56 | 0.95 | 1.17 | 1.14 | 0.79 | 0.76 | 0.81 |
| 4.95 | 0.92 | 0.86 | 1.26 | 1.47 | 1.00 | 1.11 | 1.09 | 0.80 | 0.72 | 0.79 |
| 5.05 | 0.92 | 0.96 | 1.11 | 1.34 | 1.05 | 1.09 | 1.04 | 0.84 | 0.81 | 0.87 |
| 5.15 | 1.19 | 1.01 | 1.12 | 1.14 | 1.08 | 1.02 | 1.00 | 0.87 | 0.83 | 0.89 |
| 5.25 | 1.02 | 1.06 | 1.04 | 1.17 | 1.12 | 0.98 | 0.94 | 0.89 | 0.90 | 1.01 |
| 5.35 | 1.23 | 1.11 | 0.94 | 0.98 | 1.12 | 0.92 | 0.89 | 0.91 | 0.90 | 0.96 |
| 5.45 | 1.36 | 1.17 | 0.85 | 0.95 | 1.15 | 0.89 | 0.89 | 1.02 | 1.02 | 1.07 |
| 5.55 | 1.42 | 1.21 | 0.81 | 0.79 | 1.16 | 0.88 | 0.86 | 1.02 | 1.02 | 1.10 |
| 5.65 | 1.39 | 1.21 | 0.77 | 0.80 | 1.14 | 0.87 | 0.85 | 1.09 | 1.08 | 1.18 |
| 5.75 | 1.49 | 1.18 | 0.76 | 0.80 | 1.13 | 0.86 | 0.85 | 1.07 | 1.09 | 1.17 |
| 5.85 | 1.48 | 1.18 | 0.72 | 0.77 | 1.11 | 0.84 | 0.85 | 1.11 | 1.17 | 1.26 |
| 5.95 | 1.38 | 1.17 | 0.77 | 0.78 | 1.08 | 0.86 | 0.85 | 1.14 | 1.15 | 1.20 |

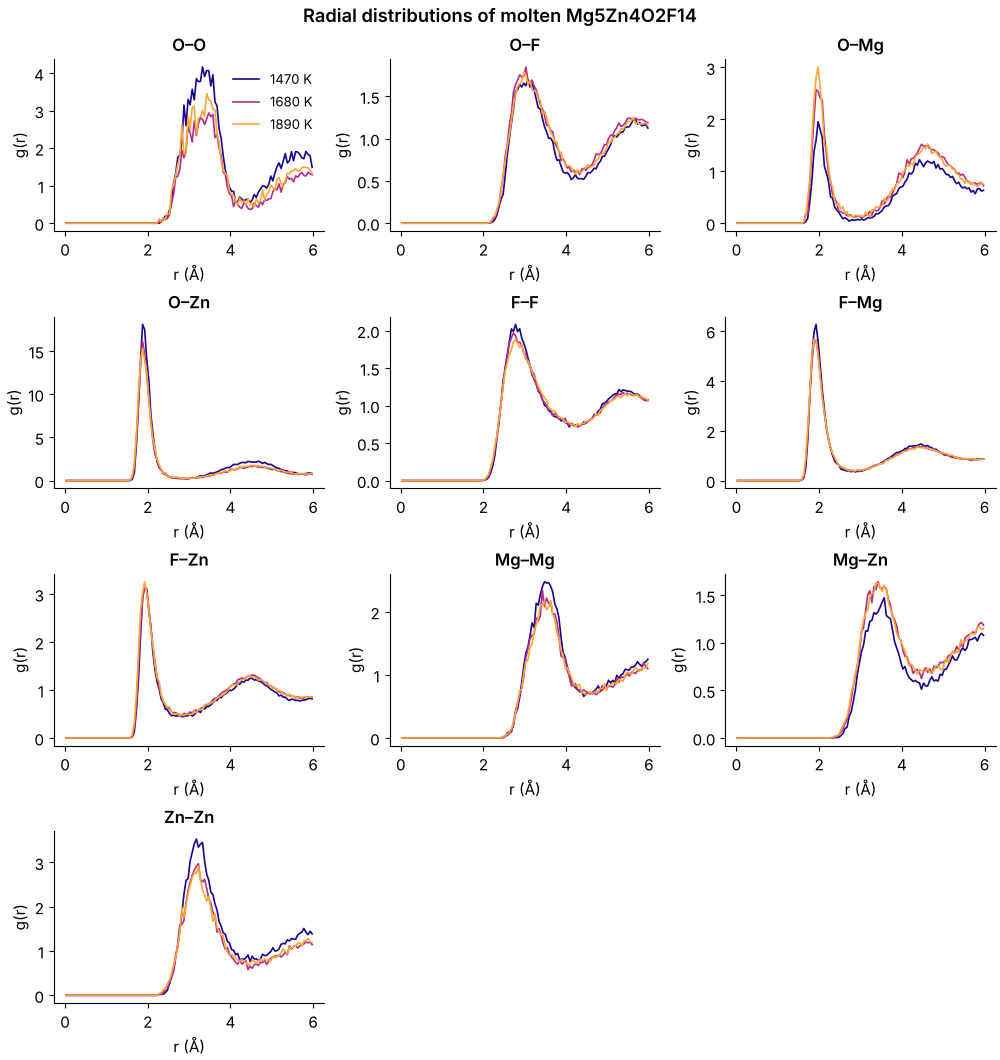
The radial distribution of each pair of elements in molten Mg5Zn4O2F14, at 1470, 1680 and 1890 K.

The number of neighbours is the integral of 4πr²ρ g(r) out to the minimum after the first peak, on the finer steps. A peak under 0.8 doesn't count, and a pair is left out unless g(r), smoothed, then falls to under 1 and under 0.6 of the peak within the range gathered.

| T (K) | Pair | Peak (Å) | Height | Minimum (Å) | Of the second round the first | Of the first round the second |
| --- | --- | --- | --- | --- | --- | --- |
| 1470 | O–O | 3.33 | 4.2 | 4.45 | 3.48 | 3.48 |
| 1680 | O–O | 3.48 | 2.9 | 4.50 | 2.57 | 2.57 |
| 1890 | O–O | 3.43 | 3.5 | 4.60 | 2.81 | 2.81 |
| 1470 | O–F | 3.08 | 1.7 | 4.40 | 11.19 | 1.60 |
| 1680 | O–F | 3.03 | 1.8 | 4.30 | 11.77 | 1.68 |
| 1890 | O–F | 2.98 | 1.8 | 4.30 | 10.97 | 1.57 |
| 1470 | O–Mg | 1.98 | 2.0 | 2.80 | 0.57 | 0.23 |
| 1680 | O–Mg | 1.93 | 2.6 | 3.05 | 0.88 | 0.35 |
| 1890 | O–Mg | 1.98 | 3.0 | 2.85 | 0.86 | 0.34 |
| 1470 | O–Zn | 1.88 | 18.1 | 2.95 | 3.20 | 1.60 |
| 1680 | O–Zn | 1.88 | 16.1 | 2.85 | 2.87 | 1.43 |
| 1890 | O–Zn | 1.88 | 15.3 | 2.90 | 2.79 | 1.40 |
| 1470 | F–F | 2.78 | 2.1 | 4.30 | 12.55 | 12.55 |
| 1680 | F–F | 2.73 | 2.0 | 4.30 | 12.36 | 12.36 |
| 1890 | F–F | 2.78 | 1.9 | 4.25 | 11.38 | 11.38 |
| 1470 | F–Mg | 1.93 | 6.3 | 2.90 | 1.88 | 5.27 |
| 1680 | F–Mg | 1.93 | 5.6 | 2.90 | 1.83 | 5.12 |
| 1890 | F–Mg | 1.88 | 5.7 | 2.85 | 1.73 | 4.84 |
| 1470 | F–Zn | 1.93 | 3.1 | 2.85 | 0.94 | 3.28 |
| 1680 | F–Zn | 1.93 | 3.2 | 2.85 | 0.99 | 3.46 |
| 1890 | F–Zn | 1.93 | 3.3 | 2.90 | 0.98 | 3.43 |
| 1470 | Mg–Mg | 3.48 | 2.5 | 4.50 | 5.89 | 5.89 |
| 1680 | Mg–Mg | 3.43 | 2.3 | 4.70 | 5.95 | 5.95 |
| 1890 | Mg–Mg | 3.48 | 2.2 | 4.50 | 5.05 | 5.05 |
| 1470 | Mg–Zn | 3.58 | 1.5 | 4.55 | 3.09 | 3.87 |
| 1680 | Mg–Zn | 3.43 | 1.6 | 4.50 | 3.59 | 4.48 |
| 1890 | Mg–Zn | 3.38 | 1.6 | 4.50 | 3.40 | 4.25 |
| 1470 | Zn–Zn | 3.18 | 3.5 | 4.65 | 6.35 | 6.35 |
| 1680 | Zn–Zn | 3.23 | 3.0 | 4.55 | 5.08 | 5.08 |
| 1890 | Zn–Zn | 3.23 | 2.9 | 4.45 | 4.60 | 4.60 |

## Diffusion

The mean squared displacement of O, in Å²:

| Time (ps) | 1470 K | 1680 K | 1890 K |
| --- | --- | --- | --- |
| 0.1 | 0.27 | 0.33 | 0.40 |
| 0.2 | 0.43 | 0.56 | 0.70 |
| 0.3 | 0.55 | 0.76 | 0.96 |
| 0.4 | 0.64 | 0.93 | 1.20 |
| 0.7 | 0.89 | 1.38 | 1.85 |
| 1.2 | 1.24 | 2.00 | 2.89 |
| 1.9 | 1.74 | 2.87 | 4.36 |
| 3.1 | 2.59 | 4.32 | 6.90 |
| 5.0 | 3.87 | 6.65 | 11.16 |
| 7.5 | 5.63 | 9.32 | 16.68 |
| 10.0 | 7.00 | 11.86 | 21.96 |
| 12.5 | 8.09 | 14.58 | 26.90 |
| 15.0 | 9.01 | 17.07 | 31.57 |
| 17.5 | 9.66 | 20.32 | 37.66 |
| 20.0 | 9.77 | 21.87 | 42.20 |

The mean squared displacement of F, in Å²:

| Time (ps) | 1470 K | 1680 K | 1890 K |
| --- | --- | --- | --- |
| 0.1 | 0.55 | 0.66 | 0.78 |
| 0.2 | 0.92 | 1.17 | 1.43 |
| 0.3 | 1.20 | 1.59 | 2.00 |
| 0.4 | 1.45 | 1.99 | 2.54 |
| 0.7 | 2.16 | 3.14 | 4.10 |
| 1.2 | 3.27 | 5.00 | 6.65 |
| 1.9 | 4.82 | 7.58 | 10.14 |
| 3.1 | 7.45 | 11.93 | 16.16 |
| 5.0 | 11.64 | 18.89 | 25.58 |
| 7.5 | 16.97 | 27.96 | 37.76 |
| 10.0 | 22.27 | 36.49 | 50.26 |
| 12.5 | 27.34 | 45.39 | 63.15 |
| 15.0 | 32.58 | 54.36 | 76.21 |
| 17.5 | 37.62 | 62.93 | 90.11 |
| 20.0 | 42.58 | 71.12 | 104.55 |

The mean squared displacement of Mg, in Å²:

| Time (ps) | 1470 K | 1680 K | 1890 K |
| --- | --- | --- | --- |
| 0.1 | 0.35 | 0.44 | 0.51 |
| 0.2 | 0.62 | 0.81 | 0.97 |
| 0.3 | 0.83 | 1.13 | 1.39 |
| 0.4 | 1.01 | 1.42 | 1.78 |
| 0.7 | 1.50 | 2.22 | 2.88 |
| 1.2 | 2.26 | 3.53 | 4.57 |
| 1.9 | 3.28 | 5.34 | 6.90 |
| 3.1 | 4.99 | 8.39 | 10.96 |
| 5.0 | 7.67 | 13.24 | 17.36 |
| 7.5 | 11.03 | 19.65 | 25.93 |
| 10.0 | 14.39 | 25.95 | 34.34 |
| 12.5 | 17.39 | 32.30 | 43.50 |
| 15.0 | 20.21 | 37.97 | 53.26 |
| 17.5 | 22.73 | 44.34 | 61.92 |
| 20.0 | 25.00 | 48.51 | 71.01 |

The mean squared displacement of Zn, in Å²:

| Time (ps) | 1470 K | 1680 K | 1890 K |
| --- | --- | --- | --- |
| 0.1 | 0.29 | 0.35 | 0.39 |
| 0.2 | 0.60 | 0.74 | 0.88 |
| 0.3 | 0.81 | 1.04 | 1.29 |
| 0.4 | 0.97 | 1.31 | 1.65 |
| 0.7 | 1.36 | 1.98 | 2.62 |
| 1.2 | 1.96 | 2.97 | 4.16 |
| 1.9 | 2.71 | 4.26 | 6.32 |
| 3.1 | 3.93 | 6.41 | 10.03 |
| 5.0 | 5.76 | 9.57 | 15.86 |
| 7.5 | 8.25 | 13.67 | 23.51 |
| 10.0 | 10.55 | 17.36 | 30.31 |
| 12.5 | 12.65 | 20.93 | 37.01 |
| 15.0 | 14.81 | 24.83 | 43.81 |
| 17.5 | 16.60 | 28.35 | 51.20 |
| 20.0 | 18.02 | 31.07 | 57.63 |

D is a sixth of the slope between a tenth and four tenths of the run, with an error from resampling the atoms. The table has it in 10⁻⁵ cm²/s, which is a tenth of an Å²/ps.

| Element | 1470 K | 1680 K | 1890 K |
| --- | --- | --- | --- |
| O | 0.66 ± 0.08 | 1.74 ± 0.20 | 3.44 ± 0.37 |
| F | 3.44 ± 0.17 | 5.82 ± 0.27 | 8.75 ± 0.41 |
| Mg | 1.93 ± 0.17 | 3.98 ± 0.32 | 6.00 ± 0.38 |
| Zn | 1.37 ± 0.13 | 2.41 ± 0.22 | 4.62 ± 0.55 |

## Ionic conductivity

If the ions moved independently with their nominal charges, σ would be Σ N q² D / (V kT), which is 16.02 S/cm when q is in e, D in Å²/ps, V in Å³ and kT in eV. At 1470 K that is 16.02 × (24 × 2² × 0.0662 + 168 × 1² × 0.3439 + 60 × 2² × 0.1934 + 48 × 2² × 0.1375)/(4269 × 0.1267) = 4.06 S/cm. Ions that are bound in a complex move together and carry less. So the second value uses the growth of the squared total dipole, Σ q r, between 1 and 3 ps, in the place of 6 t Σ N q² D. Its error is from five blocks.

| T (K) | Independent (S/cm) | Dipole's growth over 6 t V (e²/Å ps) | Together (S/cm) |
| --- | --- | --- | --- |
| 1470 | 4.06 ± 0.16 | 2.91e-2 ± 4.23e-3 | 3.68 ± 0.54 |
| 1680 | 6.61 ± 0.26 | 3.71e-2 ± 1.05e-2 | 4.11 ± 1.16 |
| 1890 | 8.90 ± 0.35 | 4.99e-2 ± 3.81e-3 | 4.90 ± 0.37 |

## Viscosity

The viscosity is V/kT times the integral of a shear stress's correlation with itself. Five independent shear stresses were followed, each in two halves of the run, and the error is the standard error of those ten. The table has the integral in mPa s against its upper limit.

| Limit (ps) | 1470 K | 1680 K | 1890 K |
| --- | --- | --- | --- |
| 0.2 | 2.23 ± 0.06 | 1.87 ± 0.11 | 1.60 ± 0.09 |
| 0.4 | 2.86 ± 0.13 | 2.30 ± 0.19 | 1.86 ± 0.14 |
| 0.6 | 3.36 ± 0.19 | 2.62 ± 0.26 | 1.80 ± 0.18 |
| 0.8 | 3.65 ± 0.22 | 2.88 ± 0.33 | 1.89 ± 0.22 |
| 1.0 | 3.79 ± 0.28 | 3.01 ± 0.40 | 1.89 ± 0.23 |
| 1.2 | 3.78 ± 0.30 | 3.11 ± 0.42 | 1.95 ± 0.23 |
| 1.4 | 3.89 ± 0.34 | 3.09 ± 0.43 | 1.94 ± 0.27 |
| 1.6 | 3.92 ± 0.39 | 3.06 ± 0.46 | 1.94 ± 0.28 |
| 1.8 | 4.00 ± 0.45 | 3.00 ± 0.50 | 1.93 ± 0.32 |
| 2.0 | 3.85 ± 0.49 | 3.03 ± 0.54 | 2.01 ± 0.36 |
| 2.2 | 3.86 ± 0.52 | 2.98 ± 0.55 | 2.16 ± 0.32 |
| 2.4 | 3.96 ± 0.52 | 2.96 ± 0.55 | 2.22 ± 0.34 |
| 2.6 | 3.94 ± 0.52 | 2.91 ± 0.63 | 2.29 ± 0.39 |
| 2.8 | 3.91 ± 0.56 | 2.86 ± 0.73 | 2.27 ± 0.42 |
| 3.0 | 4.10 ± 0.57 | 2.89 ± 0.78 | 2.30 ± 0.46 |
| 3.2 | 4.28 ± 0.57 | 2.86 ± 0.87 | 2.31 ± 0.51 |
| 3.4 | 4.40 ± 0.62 | 2.84 ± 0.94 | 2.34 ± 0.53 |
| 3.6 | 4.50 ± 0.68 | 3.00 ± 0.96 | 2.35 ± 0.53 |
| 3.8 | 4.66 ± 0.72 | 2.93 ± 0.91 | 2.52 ± 0.51 |
| 4.0 | 4.77 ± 0.75 | 2.87 ± 0.86 | 2.60 ± 0.56 |

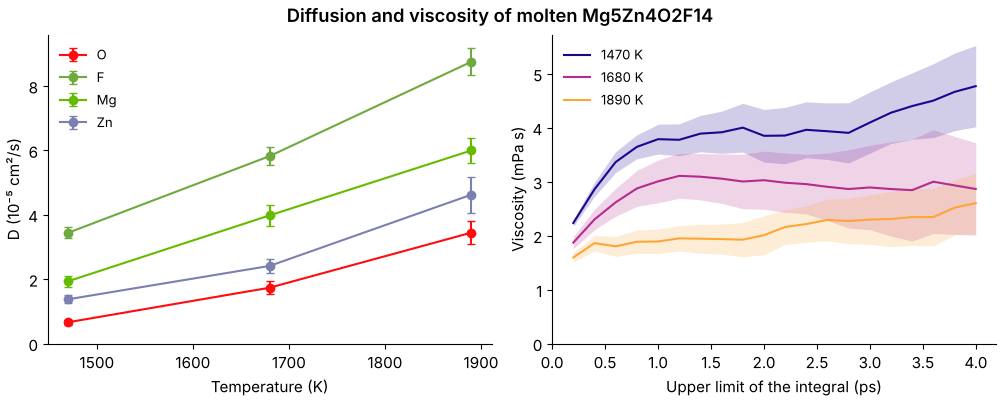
Each element's diffusion coefficient in molten Mg5Zn4O2F14 against temperature (left), and the Green–Kubo integral of its shear stress with its standard error (right). Its noise grows with the limit, so a viscosity is read from the first stretch that rises by under 15%, if there is one, and leaves out any later drift.

Noise grows with the limit, so the value taken is the mean over the first stretch, from 0.6, 1, 1.4 or 2 ps to twice that, in which the integral rises by under 15%. Half that stretch's change is added to its error in quadrature. Failing such a stretch the last is used, and gives only a lower limit if the rise is larger than the error. At 1470 K it is 3.64 ± 0.32 mPa s, from 0.6 to 1.2 ps. At 1680 K it is 3.05 ± 0.46 mPa s, from 1 to 2 ps. At 1890 K it is 1.88 ± 0.23 mPa s, from 0.6 to 1.2 ps.
